# Absorption with the atoms in motion: TaVAu2O6, polymorph F2

The nominal charges in TaVAu2O6 are Ta +5, V +5, Au +1 and O -2.

## Absorption with the atoms in motion, of TaVAu2O6 in polymorph F2

Structure: F2-1 (C2/m), 20 atoms; these results are for that ordering alone

Displacing a supercell's atoms lets light drive transitions that the static crystal forbids, by momentum or by symmetry, and it shifts and smears the allowed ones. So the independent-particle spectrum of the main supercell of 120 atoms, from the calculation of the gap against temperature, is compared at rest and as displaced for 300 K. Each is VASP's, in r²SCAN+rVV10 at the held density, on a 3×3×3 mesh of 14 distinct wave vectors, with Gaussians of 0.1 eV. It is used up to 4.69 eV, within which the empty bands cover every transition. The density comes from one wave vector and the mesh need not have the crystal's symmetry, so directions that should be alike can differ a little.

### At rest

The least gap on the mesh is 0.9249 eV. VASP printed these diagonal components:

```
  frequency dependent IMAGINARY DIELECTRIC FUNCTION (independent particle, no local field effects) density-density
     E(ev)      X         Y         Z
    0.500000    0.000000    0.000000    0.000000
    0.600000    0.000000    0.000000    0.000000
    0.700000    0.000037    0.000000    0.000026
    0.800000    0.003994    0.000001    0.002779
    0.900000    0.062770    0.000241    0.042518
    1.000000    0.157809    0.010972    0.101238
    1.100000    0.090683    0.075833    0.053951
    1.200000    0.034205    0.205340    0.052690
    1.300000    0.084185    0.888711    0.199625
    1.400000    0.280033    1.175465    0.558361
    1.500000    0.390842    1.585957    1.041300
    1.600000    0.801250    2.912851    2.177001
    1.700000    1.264371    3.941844    2.653088
    1.800000    1.515043    6.443116    3.846207
    1.900000    2.327749    7.380741    5.327128
    2.000000    3.184087    6.942504    4.857149
    2.100000    4.053452    7.396509    5.379383
    2.200000    5.056667    6.893060    6.160071
    2.300000    4.491438    6.827063    6.567243
    2.400000    2.961757    7.173117    8.880289
    2.500000    2.338716    7.696909    9.790173
    2.600000    2.241843    9.470953    6.768399
    2.700000    2.798951    9.887490    6.671039
    2.800000    2.672483    8.248345    6.961194
    2.900000    2.391295    6.939513    5.627324
    3.000000    3.035233    7.451399    5.333120
    3.100000    3.113717    6.530428    5.421108
    3.200000    2.757336    5.810142    5.736021
    3.300000    2.212435    6.824869    6.117273
    3.400000    2.511110    6.583842    6.750862
    3.500000    3.547610    6.653873    6.806061
    3.600000    3.450102    7.482684    5.878188
    3.700000    3.316609    7.026964    4.778746
    3.800000    4.388578    6.771419    5.541023
    3.900000    5.185878    6.664339    6.044516
    4.000000    5.548790    6.524692    5.834990
    4.100000    6.458573    6.776948    6.210954
    4.200000    6.846799    6.463998    6.480373
    4.300000    7.310603    6.106879    6.438734
    4.400000    8.003960    6.677248    6.319414
    4.500000    8.408030    7.179448    6.439426
    4.600000    8.094452    6.746943    6.241529
```

### At 300 K, pattern 1, forward

The least gap on the mesh is 0.9202 eV. VASP printed these diagonal components:

```
  frequency dependent IMAGINARY DIELECTRIC FUNCTION (independent particle, no local field effects) density-density
     E(ev)      X         Y         Z
    0.500000    0.000000    0.000000    0.000000
    0.600000    0.000000    0.000000    0.000000
    0.700000    0.000112    0.000015    0.000069
    0.800000    0.006206    0.000868    0.003804
    0.900000    0.055748    0.010027    0.034319
    1.000000    0.127370    0.055386    0.090712
    1.100000    0.164289    0.236296    0.179646
    1.200000    0.244116    0.634267    0.330799
    1.300000    0.349927    1.088716    0.543536
    1.400000    0.479048    1.394899    0.883338
    1.500000    0.676512    2.011698    1.529367
    1.600000    1.028974    2.899184    2.325733
    1.700000    1.455338    4.037827    3.318371
    1.800000    1.779200    5.800480    3.996166
    1.900000    2.167920    7.443520    4.597425
    2.000000    2.804317    7.523357    5.116383
    2.100000    3.197833    7.095214    5.346771
    2.200000    3.490377    7.075118    5.575524
    2.300000    3.482992    7.240776    5.988095
    2.400000    3.218741    7.436398    6.984300
    2.500000    2.989528    7.943903    7.692934
    2.600000    2.839476    8.324960    7.250736
    2.700000    2.736961    8.246657    6.698430
    2.800000    2.712397    7.553336    6.511187
    2.900000    2.686078    7.169007    6.118806
    3.000000    2.856814    6.898995    5.809913
    3.100000    3.032864    6.486901    5.810974
    3.200000    2.949440    6.285613    5.900313
    3.300000    2.882752    6.187134    6.113549
    3.400000    3.183651    6.096195    6.272801
    3.500000    3.744066    6.489388    6.334736
    3.600000    4.121648    6.824029    6.065064
    3.700000    4.456162    7.033942    6.021934
    3.800000    4.864293    7.060194    6.185083
    3.900000    5.337710    6.909774    6.140252
    4.000000    5.952285    6.864146    6.133578
    4.100000    6.454469    6.720219    6.170163
    4.200000    6.949661    6.786425    6.220798
    4.300000    7.520126    6.845907    6.362569
    4.400000    7.857432    6.952797    6.394902
    4.500000    8.205304    7.008068    6.301577
    4.600000    8.908026    6.892164    6.355970
```

### At 300 K, pattern 1, reversed

The least gap on the mesh is 0.8381 eV. VASP printed these diagonal components:

```
  frequency dependent IMAGINARY DIELECTRIC FUNCTION (independent particle, no local field effects) density-density
     E(ev)      X         Y         Z
    0.500000    0.000000    0.000000    0.000000
    0.600000    0.000033    0.000001    0.000018
    0.700000    0.003124    0.000150    0.001718
    0.800000    0.044156    0.003597    0.025552
    0.900000    0.121693    0.047810    0.079989
    1.000000    0.147439    0.227950    0.119570
    1.100000    0.194678    0.449069    0.239817
    1.200000    0.320326    0.924796    0.517235
    1.300000    0.502183    1.623715    0.891619
    1.400000    0.687947    2.237329    1.499402
    1.500000    1.038788    3.350529    2.495272
    1.600000    1.445315    4.875972    3.342529
    1.700000    1.872342    6.387108    4.073425
    1.800000    2.668876    6.602543    4.681833
    1.900000    3.379480    6.538037    5.545418
    2.000000    3.782938    6.361700    6.090834
    2.100000    4.230484    6.336421    6.162240
    2.200000    3.984961    6.169337    7.025874
    2.300000    3.466572    6.955904    8.327454
    2.400000    3.263736    7.828807    8.361485
    2.500000    3.288378    8.133855    7.608868
    2.600000    3.123865    8.033879    6.820889
    2.700000    3.061839    7.860213    6.114275
    2.800000    3.132755    7.321018    5.669234
    2.900000    3.088304    6.946689    5.836839
    3.000000    2.981193    6.959952    5.962378
    3.100000    3.001542    6.868627    6.137988
    3.200000    3.197432    7.046356    6.465641
    3.300000    3.430746    7.483577    6.382695
    3.400000    3.774403    7.506392    6.345068
    3.500000    4.161601    7.145017    6.313528
    3.600000    4.564421    6.989876    6.249115
    3.700000    5.232768    6.782996    6.186095
    3.800000    5.976012    6.786948    5.945638
    3.900000    6.664837    6.653723    5.913442
    4.000000    7.218505    6.358524    6.072108
    4.100000    7.727151    6.245091    6.314807
    4.200000    8.209312    6.392433    6.587740
    4.300000    8.488499    6.574469    6.725616
    4.400000    8.535425    6.720139    6.555431
    4.500000    9.057120    7.005601    6.423493
    4.600000    9.660275    7.217529    6.370940
```

### At 300 K, pattern 2, forward

The least gap on the mesh is 0.8151 eV. VASP printed these diagonal components:

```
  frequency dependent IMAGINARY DIELECTRIC FUNCTION (independent particle, no local field effects) density-density
     E(ev)      X         Y         Z
    0.500000    0.000000    0.000000    0.000000
    0.600000    0.000139    0.000008    0.000059
    0.700000    0.007568    0.000493    0.003294
    0.800000    0.059638    0.007739    0.028147
    0.900000    0.087320    0.065009    0.050940
    1.000000    0.065218    0.188744    0.060649
    1.100000    0.102237    0.403504    0.185073
    1.200000    0.241887    1.040426    0.440422
    1.300000    0.428068    1.885366    0.711018
    1.400000    0.585601    2.388050    1.121935
    1.500000    0.958331    2.993293    1.730025
    1.600000    1.461842    3.836007    2.657692
    1.700000    1.679146    4.731172    3.787709
    1.800000    1.921135    5.377219    4.521324
    1.900000    2.305038    5.803723    4.953702
    2.000000    2.732388    6.039573    5.426456
    2.100000    3.138747    6.237413    6.302225
    2.200000    3.637950    6.504609    6.662522
    2.300000    3.711792    7.235174    7.588963
    2.400000    3.455299    8.258905    8.066418
    2.500000    3.203460    8.668215    7.528752
    2.600000    3.122915    8.283999    7.096007
    2.700000    2.865269    7.629983    6.423372
    2.800000    2.714965    6.954704    5.865829
    2.900000    2.781532    6.758802    5.641872
    3.000000    2.909100    6.958118    5.620103
    3.100000    3.040869    7.009916    6.070201
    3.200000    3.134786    6.825286    6.084930
    3.300000    3.266751    6.785393    5.993935
    3.400000    3.610946    6.923382    6.236402
    3.500000    4.082535    7.010737    6.354609
    3.600000    4.754295    7.256673    6.098879
    3.700000    5.510910    6.968986    5.850599
    3.800000    6.267548    6.714489    5.866976
    3.900000    7.035859    6.685197    6.033954
    4.000000    7.672736    6.476158    6.230682
    4.100000    7.920801    6.564490    6.297812
    4.200000    7.900560    6.607122    6.371739
    4.300000    8.061845    6.472338    6.321711
    4.400000    8.450339    6.738366    6.228711
    4.500000    8.900117    6.926097    6.235023
    4.600000    9.258714    7.053522    6.274706
```

### At 300 K, pattern 2, reversed

The least gap on the mesh is 0.8956 eV. VASP printed these diagonal components:

```
  frequency dependent IMAGINARY DIELECTRIC FUNCTION (independent particle, no local field effects) density-density
     E(ev)      X         Y         Z
    0.500000    0.000000    0.000000    0.000000
    0.600000    0.000000    0.000000    0.000001
    0.700000    0.000150    0.000009    0.000197
    0.800000    0.008521    0.000935    0.009855
    0.900000    0.081482    0.027293    0.077410
    1.000000    0.164205    0.194693    0.154850
    1.100000    0.129391    0.419321    0.219006
    1.200000    0.168410    0.752346    0.355472
    1.300000    0.314970    1.251128    0.579591
    1.400000    0.592253    1.862179    1.017009
    1.500000    1.015788    2.683410    1.595432
    1.600000    1.426248    3.573306    2.363568
    1.700000    1.850774    4.350902    3.228329
    1.800000    2.296333    5.188875    4.183814
    1.900000    2.628445    5.896476    4.787064
    2.000000    3.046870    6.541241    5.550943
    2.100000    3.590722    6.803601    6.032656
    2.200000    3.580733    6.810274    6.343891
    2.300000    3.311002    6.668285    7.226073
    2.400000    3.180290    7.565776    8.095014
    2.500000    3.063784    8.511644    7.823694
    2.600000    3.150889    8.486146    6.894313
    2.700000    3.243034    8.091912    6.394438
    2.800000    3.121575    7.556676    5.867036
    2.900000    2.874605    7.161335    5.552875
    3.000000    2.752197    6.867941    5.550162
    3.100000    2.841743    6.969916    5.763156
    3.200000    2.966145    7.096180    6.246530
    3.300000    3.152133    6.912136    6.507769
    3.400000    3.413931    6.872037    6.296182
    3.500000    3.727635    6.831401    6.079093
    3.600000    4.152381    6.998668    5.817733
    3.700000    4.500712    7.039568    5.835151
    3.800000    4.902959    6.837388    5.991076
    3.900000    5.354995    6.781591    6.143130
    4.000000    5.803604    6.754467    6.153260
    4.100000    6.335618    6.727854    6.317397
    4.200000    6.794055    6.701119    6.468223
    4.300000    7.469649    6.602621    6.475842
    4.400000    8.147150    6.878329    6.507078
    4.500000    8.901603    7.100117    6.633870
    4.600000    9.582047    6.856388    6.590755
```

### The onset and the weight

VASP's data file has the same curves more finely. Averaged over the three directions, over steps of 0.02 eV, and over each pair of arrangements, they are:

```
E (eV), at rest, pattern 1, pattern 2
0.62 0.0000 0.0000 0.0001
0.64 0.0000 0.0001 0.0002
0.66 0.0000 0.0002 0.0005
0.68 0.0000 0.0004 0.0010
0.70 0.0000 0.0009 0.0020
0.72 0.0001 0.0018 0.0035
0.74 0.0002 0.0033 0.0059
0.76 0.0004 0.0057 0.0093
0.78 0.0011 0.0092 0.0137
0.80 0.0023 0.0141 0.0192
0.82 0.0047 0.0204 0.0259
0.84 0.0086 0.0281 0.0337
0.86 0.0149 0.0371 0.0427
0.88 0.0238 0.0472 0.0531
0.90 0.0353 0.0583 0.0650
0.92 0.0487 0.0704 0.0782
0.94 0.0626 0.0834 0.0925
0.96 0.0752 0.0973 0.1075
0.98 0.0846 0.1122 0.1227
1.00 0.0897 0.1282 0.1381
1.02 0.0904 0.1455 0.1538
1.04 0.0877 0.1647 0.1708
1.06 0.0830 0.1868 0.1903
1.08 0.0779 0.2130 0.2140
1.10 0.0736 0.2444 0.2435
1.12 0.0709 0.2818 0.2802
1.14 0.0704 0.3259 0.3245
1.16 0.0732 0.3767 0.3765
1.18 0.0815 0.4335 0.4354
1.20 0.0982 0.4955 0.5001
1.22 0.1269 0.5616 0.5693
1.24 0.1709 0.6300 0.6415
1.26 0.2313 0.6991 0.7150
1.28 0.3065 0.7672 0.7886
1.30 0.3909 0.8332 0.8617
1.32 0.4759 0.8973 0.9348
1.34 0.5517 0.9618 1.0094
1.36 0.6102 1.0304 1.0875
1.38 0.6486 1.1077 1.1711
1.40 0.6709 1.1980 1.2616
1.42 0.6883 1.3037 1.3597
1.44 0.7166 1.4248 1.4655
1.46 0.7724 1.5588 1.5790
1.48 0.8682 1.7019 1.7004
1.50 1.0085 1.8506 1.8298
1.52 1.1879 2.0025 1.9667
1.54 1.3916 2.1574 2.1097
1.56 1.6000 2.3165 2.2566
1.58 1.7942 2.4816 2.4051
1.60 1.9618 2.6533 2.5530
1.62 2.1007 2.8307 2.6994
1.64 2.2192 3.0107 2.8441
1.66 2.3333 3.1888 2.9876
1.68 2.4622 3.3607 3.1301
1.70 2.6224 3.5234 3.2712
1.72 2.8233 3.6769 3.4101
1.74 3.0654 3.8232 3.5454
1.76 3.3406 3.9661 3.6753
1.78 3.6354 4.1093 3.7987
1.80 3.9341 4.2550 3.9143
1.82 4.2219 4.4027 4.0217
1.84 4.4851 4.5498 4.1216
1.86 4.7112 4.6921 4.2156
1.88 4.8884 4.8250 4.3061
1.90 5.0080 4.9442 4.3959
1.92 5.0676 5.0468 4.4874
1.94 5.0745 5.1309 4.5825
1.96 5.0470 5.1963 4.6817
1.98 5.0118 5.2446 4.7846
2.00 4.9974 5.2794 4.8896
2.02 5.0270 5.3051 4.9944
2.04 5.1120 5.3267 5.0959
2.06 5.2494 5.3478 5.1908
2.08 5.4231 5.3705 5.2763
2.10 5.6089 5.3949 5.3501
2.12 5.7809 5.4205 5.4120
2.14 5.9174 5.4472 5.4632
2.16 6.0052 5.4763 5.5068
2.18 6.0417 5.5108 5.5475
2.20 6.0349 5.5543 5.5904
2.22 6.0014 5.6095 5.6406
2.24 5.9619 5.6766 5.7017
2.26 5.9355 5.7527 5.7753
2.28 5.9349 5.8324 5.8613
2.30 5.9635 5.9099 5.9573
2.32 6.0161 5.9804 6.0598
2.34 6.0844 6.0419 6.1644
2.36 6.1617 6.0948 6.2659
2.38 6.2462 6.1409 6.3584
2.40 6.3389 6.1820 6.4356
2.42 6.4376 6.2186 6.4915
2.44 6.5323 6.2493 6.5219
2.46 6.6044 6.2711 6.5256
2.48 6.6330 6.2806 6.5051
2.50 6.6051 6.2752 6.4658
2.52 6.5236 6.2542 6.4144
2.54 6.4087 6.2189 6.3569
2.56 6.2915 6.1729 6.2970
2.58 6.2030 6.1206 6.2357
2.60 6.1639 6.0657 6.1721
2.62 6.1789 6.0105 6.1042
2.64 6.2372 5.9559 6.0304
2.66 6.3179 5.9011 5.9503
2.68 6.3963 5.8448 5.8645
2.70 6.4498 5.7862 5.7745
2.72 6.4608 5.7253 5.6826
2.74 6.4183 5.6628 5.5912
2.76 6.3177 5.6003 5.5030
2.78 6.1614 5.5399 5.4210
2.80 5.9588 5.4837 5.3474
2.82 5.7269 5.4334 5.2841
2.84 5.4888 5.3904 5.2314
2.86 5.2709 5.3554 5.1889
2.88 5.0985 5.3282 5.1551
2.90 4.9907 5.3080 5.1289
2.92 4.9560 5.2928 5.1094
2.94 4.9896 5.2807 5.0968
2.96 5.0731 5.2694 5.0920
2.98 5.1777 5.2575 5.0962
3.00 5.2706 5.2449 5.1102
3.02 5.3231 5.2326 5.1337
3.04 5.3182 5.2224 5.1653
3.06 5.2552 5.2167 5.2027
3.08 5.1485 5.2169 5.2429
3.10 5.0222 5.2235 5.2824
3.12 4.9021 5.2357 5.3180
3.14 4.8090 5.2518 5.3473
3.16 4.7552 5.2700 5.3690
3.18 4.7437 5.2888 5.3834
3.20 4.7695 5.3075 5.3921
3.22 4.8221 5.3261 5.3978
3.24 4.8875 5.3453 5.4032
3.26 4.9525 5.3662 5.4105
3.28 5.0079 5.3890 5.4214
3.30 5.0510 5.4134 5.4366
3.32 5.0861 5.4383 5.4562
3.34 5.1210 5.4625 5.4796
3.36 5.1636 5.4852 5.5055
3.38 5.2176 5.5071 5.5324
3.40 5.2824 5.5300 5.5587
3.42 5.3548 5.5559 5.5836
3.44 5.4314 5.5866 5.6071
3.46 5.5106 5.6220 5.6302
3.48 5.5909 5.6602 5.6544
3.50 5.6685 5.6978 5.6812
3.52 5.7337 5.7309 5.7113
3.54 5.7718 5.7571 5.7443
3.56 5.7671 5.7761 5.7790
3.58 5.7097 5.7899 5.8137
3.60 5.6014 5.8026 5.8462
3.62 5.4575 5.8186 5.8749
3.64 5.3040 5.8413 5.8990
3.66 5.1696 5.8721 5.9185
3.68 5.0784 5.9100 5.9351
3.70 5.0446 5.9524 5.9511
3.72 5.0709 5.9959 5.9692
3.74 5.1503 6.0376 5.9918
3.76 5.2702 6.0753 6.0205
3.78 5.4145 6.1080 6.0558
3.80 5.5664 6.1362 6.0971
3.82 5.7094 6.1611 6.1431
3.84 5.8282 6.1849 6.1923
3.86 5.9119 6.2101 6.2427
3.88 5.9558 6.2383 6.2921
3.90 5.9633 6.2701 6.3389
3.92 5.9464 6.3047 6.3814
3.94 5.9222 6.3399 6.4192
3.96 5.9095 6.3737 6.4530
3.98 5.9233 6.4046 6.4843
4.00 5.9716 6.4331 6.5153
4.02 6.0533 6.4610 6.5477
4.04 6.1593 6.4905 6.5827
4.06 6.2754 6.5240 6.6197
4.08 6.3867 6.5624 6.6575
4.10 6.4806 6.6056 6.6938
4.12 6.5494 6.6524 6.7265
4.14 6.5912 6.7019 6.7543
4.16 6.6088 6.7529 6.7765
4.18 6.6081 6.8049 6.7936
4.20 6.5969 6.8577 6.8070
4.22 6.5834 6.9105 6.8189
4.24 6.5745 6.9619 6.8318
4.26 6.5758 7.0098 6.8484
4.28 6.5903 7.0517 6.8710
4.30 6.6197 7.0856 6.9012
4.32 6.6646 7.1111 6.9397
4.34 6.7256 7.1291 6.9860
4.36 6.8032 7.1424 7.0391
4.38 6.8962 7.1548 7.0972
4.40 7.0004 7.1697 7.1584
4.42 7.1079 7.1899 7.2210
4.44 7.2072 7.2168 7.2832
4.46 7.2856 7.2504 7.3432
4.48 7.3321 7.2897 7.3990
4.50 7.3398 7.3337 7.4490
4.52 7.3084 7.3809 7.4919
4.54 7.2451 7.4298 7.5273
4.56 7.1645 7.4785 7.5562
4.58 7.0860 7.5250 7.5806
4.60 7.0302 7.5671 7.6027
4.62 7.0149 7.6027 7.6240
4.64 7.0507 7.6307 7.6452
4.66 7.1404 7.6509 7.6654
```

Each is summed from zero, a row standing for 0.01 eV on either side, and the table gives the photon energy by which the area reaches each value. Areas are used since the mesh leaves spikes in the curve itself.

| Area under ε₂ from zero (eV) | Reached at rest by (eV) | At 300 K, pattern 1 (eV) | At 300 K, pattern 2 (eV) | Shift (meV) |
| --- | --- | --- | --- | --- |
| 0.01 | 1.021 | 0.974 | 0.960 | −54 ± 7 |
| 0.03 | 1.243 | 1.096 | 1.086 | −152 ± 5 |
| 0.1 | 1.397 | 1.256 | 1.252 | −143 ± 2 |
| 0.3 | 1.585 | 1.450 | 1.442 | −139 ± 4 |
| 1 | 1.829 | 1.723 | 1.728 | −103 ± 2 |
| 3 | 2.208 | 2.134 | 2.163 | −60 ± 14 |

The area in each window, in eV, shows how the motion changes the absorption there.

| Window (eV) | At rest | At 300 K |
| --- | --- | --- |
| 0.5 to 1.0 | 0.0081 | 0.0140 ± 0.0009 |
| 1.0 to 1.5 | 0.1717 | 0.3755 ± 0.0049 |
| 1.5 to 2.0 | 1.6598 | 1.8248 ± 0.0743 |
| 2.0 to 2.5 | 2.9771 | 2.8954 ± 0.0120 |
| 2.5 to 3.0 | 2.9440 | 2.8293 ± 0.0110 |
| 3.0 to 3.5 | 2.5599 | 2.6993 ± 0.0068 |
| 3.5 to 4.0 | 2.8000 | 3.0281 ± 0.0050 |
| 4.0 to 4.5 | 3.3386 | 3.4565 ± 0.0029 |

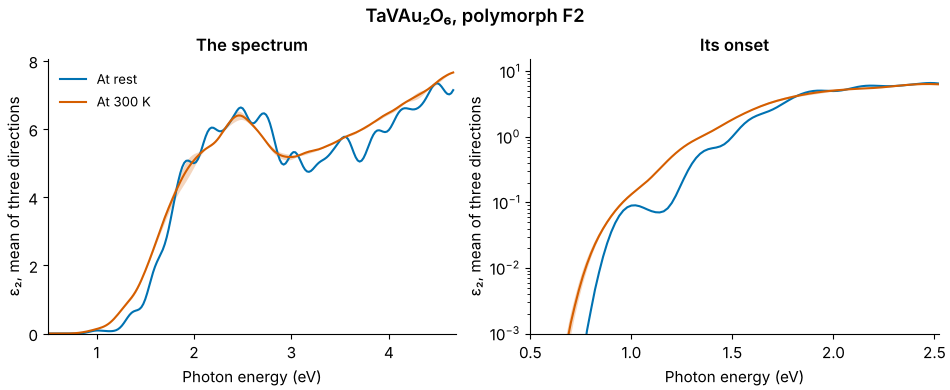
The imaginary part of the permittivity in a supercell of 120 atoms, at rest and displaced as at 300 K, on a linear and a logarithmic scale. The shading spans the two pairs of arrangements. Both curves have the same Gaussian smearing of 0.1 eV.

### Limits

The mesh's least gap at rest is 0.92 eV, against 0.82 eV at the wave vectors where the gap's shift is followed. A mesh this coarse can leave false peaks in either curve, and no finer one was tried.

The smallest areas can follow the smearing's tail and each arrangement's outermost levels, whose least gaps on the mesh are 0.92, 0.84, 0.82 and 0.90 eV. Those depend on the supercell's size, so these shifts aren't the gap's.

Electrons and holes don't interact, the gap is that of r²SCAN+rVV10, and spin–orbit coupling, thermal expansion and polar waves longer than the supercell are left out.

The bars are half the difference between two pairs of arrangements, and at least one in the last digit. They cover sampling alone, and two pairs can agree by chance.

The displacements are those of PET-MAD's harmonic phonons, and DFT's restoring work on them is 1.02 times the harmonic one.

### Wall time and hardware

VASP, r²SCAN+rVV10, self-consistent density and optical spectrum of a supercell of 120 atoms: a median of 238 min of wall time each (209 to 364 over 5 runs, to the nearest minute), on 60 virtual x86-64 CPUs of shared hosts, with one rank on each or on every other one
